# The statistical mechanics of Cs3ReS3F

The nominal charges in Cs3ReS3F are Cs +1, Re +4, S -2 and F -1. This works out the orderings within each of its polymorphs, which polymorph is lowest at each temperature, and whether it would split into other compounds. These energies come from a learned interatomic potential, not from DFT, and are for static structures at zero pressure. Heights are in meV per atom above the lowest state that the search found. A structure is given by its space group, its conventional cell in Å and degrees, and one atom of each site, with its Wyckoff position and fractional coordinates. Wave vectors and meshes refer to the primitive cell that was calculated, which isn't always the one printed. An atom's neighbours are those within 1.2 times the distance of its nearest, with each distance scaled by the two atoms' covalent radii, and any within the sum of those radii.

## Exchanges

The energy in eV to exchange two atoms and relax, from the cheapest to the dearest exchange tried:
In S1, in a cell of 32 atoms: F with S, 2.58 to 2.89; Cs with Re, 3.36 to 7.40.
In S2, in a cell of 32 atoms: F with S, 2.59 to 2.75; Cs with Re, 5.54 to 8.88.
In S3, in a cell of 32 atoms: F with S, 2.82 to 3.09; Cs with Re, 2.61 to 7.42.
In S4, in a cell of 32 atoms: F with S, 2.50 to 2.63; Cs with Re, 3.19 to 7.10.
In S5, in a cell of 32 atoms: F with S, 2.91 to 3.20; Cs with Re, 3.66 to 7.66.
In S6, in a cell of 32 atoms: F with S, 2.63 to 2.95; Cs with Re, 3.07 to 10.40.
In S7, in a cell of 32 atoms: F with S, 2.75 to 3.03; Cs with Re, 3.46 to 7.34.
In S8, in a cell of 32 atoms: F with S, 2.66 to 2.99; Cs with Re, 3.45 to 7.36.
In S9, in a cell of 32 atoms: F with S, 2.56 to 3.14; Cs with Re, 4.22 to 7.71.
In S10, in a cell of 64 atoms: F with S, 2.68 to 3.00; Cs with Re, 6.38 to 8.75.
In S11, in a cell of 64 atoms: F with S, 2.49 to 3.01; Cs with Re, 5.54 to 8.35.
In S12, in a cell of 32 atoms: F with S, 2.49 to 2.73; Cs with Re, 0.93 to 8.22.

## Competing phases

91 phases of these elements were relaxed in the same potential. They are known or predicted structures, some with an element swapped. The lowest mixture of them with the composition Cs3ReS3F, by shares of the atoms, with formation energies in eV per atom:
0.2500 of CsF (Fm-3m), -2.8438
0.3125 of Cs5Re3S7 (Cm), -1.0295
0.2292 of Cs2Re3S6 (C2/c), -0.8925
0.2083 of CsS (P-62m), -1.1535
The mixture's formation energy is -1.4775 and that of the lowest state of Cs3ReS3F is -1.4163 eV per atom, so the crystal lies 61.2 meV/atom above the mixture at 0 K, without zero-point energy. At 0 K in this potential, Cs3ReS3F is unstable against decomposition into CsF, Cs5Re3S7, Cs2Re3S6 and CsS. A competing phase that the list lacks would raise that height.

Other phases, with the space group that each started in, its formation energy in eV per atom and its height in meV per atom above that mixture's plane:
CsS (Immm) -1.151, +3
CsS (P63/mmc) -1.149, +5
Cs4Re6S13 (C2/c) -0.875, +7
CsS (Pbam) -1.142, +11
Cs2Re2S5 (R-3c) -0.902, +20
Cs2S3 (Cmc21) -1.016, +36
Cs6SF4 (Cmcm) -2.379, +49
CsF (Pm-3m) -2.770, +74
Cs5S2F (C2/c) -1.624, +78
Cs5S3 (I4/m) -1.199, +81
Cs2S (Pnma) -1.234, +88
Cs2ReS4 (Pnma) -0.880, +89
Cs2Re6S11 (R-3c) -0.733, +92
Cs2S (Fm-3m) -1.228, +94
Cs4SF2 (I41/amd) -2.092, +100
Cs2S (P63/mmc) -1.191, +131
CsS2 (I-42d) -0.838, +147
Cs5Re6S8F7 (Cc) -1.655, +149
Cs3Re2S8 (R-3m) -0.758, +158
Cs2S5 (P212121) -0.768, +169
CsRe3S4F2 (P1) -1.287, +205
Cs6F5 (C2/m) -2.528, +208
Cs2S5 (Pnma) -0.725, +212
CsS3 (P-1) -0.676, +224
CsS3 (P21/c) -0.664, +236
CsS4 (Pbcm) -0.535, +315
Re3S4F (P21/c) -0.817, +337
CsS4 (P21/c) -0.498, +352
Cs3ReF7 (P4/mbm) -2.701, +394
CsS3F (P21) -1.051, +476
Cs2ReF6 (P-3m1) -2.675, +476
Cs2ReF6 (Fm-3m) -2.652, +499
Cs3ReF8 (P63mc) -2.655, +518
Cs3ReF8 (P63mc) -2.640, +533
Cs3S (P63/mcm) -0.815, +591
S (Fddd) 0.000, +648
Cs2ReF7 (C2/c) -2.590, +649
S (P2/c) 0.002, +650
S (P21) 0.003, +650
S (P212121) 0.007, +655
Cs3F4 (I4/mmm) -2.331, +682
Cs2ReF8 (Pnma) -2.536, +775
Cs4S (Cmmm) -0.665, +792
Re (P63/mmc) 0.000, +871
CsReF6 (R-3) -2.461, +877
CsReF6 (R-3m) -2.456, +882
Re (R-3m) 0.022, +892
Re (P63/mmc) 0.028, +899
Cs5S (C2/c) -0.551, +939
Re (Fm-3m) 0.081, +951
Cs2SF6 (Fm-3m) -2.120, +1006
CsReF7 (Pa-3) -2.335, +1079
Cs13S2 (P-1) -0.442, +1082
CsSF5 (Pnma) -2.049, +1158
CsReF8 (P4/nmm) -2.207, +1269
ReSF4 (Pca21) -1.656, +1283
CsF2 (I4/mmm) -1.851, +1388
ReF4 (I41/a) -1.961, +1436
ReF4 (P-1) -1.958, +1439
ReF5 (C2/c) -2.014, +1489
ReF6 (Pnma) -2.020, +1557
ReF6 (R-3) -2.019, +1558
ReF6 (Im-3m) -1.989, +1589
Cs (Im-3m) 0.000, +1659
Cs (P63/mmc) 0.001, +1660
Cs (Pbcm) 0.001, +1660
SF4 (P212121) -1.660, +1693
SF4 (P212121) -1.659, +1694
SF6 (C2/m) -1.846, +1700
SF6 (P-1) -1.846, +1700
SF6 (P-3m1) -1.846, +1700
SF6 (Im-3m) -1.840, +1706
ReF7 (P-1) -1.889, +1744
CsF3 (Pnma) -1.414, +2022
CsF3 (P212121) -1.408, +2028
CsF3 (P21) -1.408, +2028
CsF3 (P212121) -1.309, +2127
CsF4 (P21/c) -1.102, +2453
CsF5 (P21/m) -0.882, +2751
F2 (C2/c) 0.000, +4028
F2 (Cmce) 0.001, +4029
F2 (C2/m) 0.002, +4030

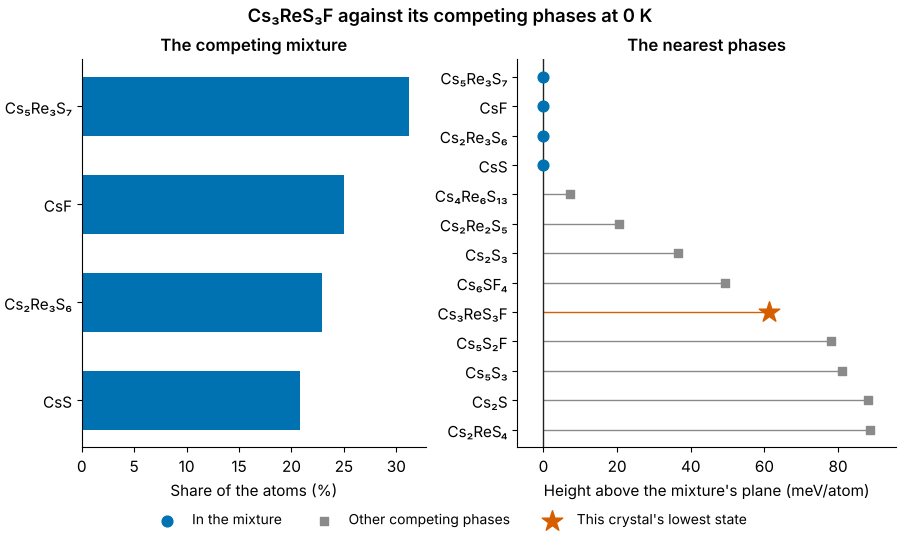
At 0 K the lowest state of Cs3ReS3F lies 61.2 meV/atom above the lowest mixture of the competing phases that were tried, which by shares of the atoms is 31% Cs5Re3S7, 25% CsF, 23% Cs2Re3S6 and 21% CsS. On the right, the lowest form of each nearby phase is set against a plane through the mixture's energies.

## The polymorphs against temperature

A polymorph is one ordered structure, or one framework with all its orderings, and states of nearly the same structure count as one. Its free energy is its static energy, with the free energy of its own orderings if it has any, plus harmonic vibrations, which for a framework are interpolated between those of up to three orderings. The symmetry copies of a framework's lowest ordering don't count as entropy in it. Polymorphs don't mix: at each temperature the crystal takes the one of lowest free energy. The harmonic estimate flatters floppy frameworks, above all when hot, and knows nothing of melting. Orderings are worked out for only a few frameworks at most, so any other polymorph has no entropy of mixing, and its free energy is an upper bound.

The polymorphs in order of free energy at 300 K, with the space group (at a tolerance of its own, so it can differ from the other tables') and the volume in Å³/atom of the lowest state, and the energy in meV per atom above the products: static, and then the free energy at 100, 300, 600 and 900 K:
S1, Cmc21, 30.52: +61.2; +58.3, +53.3, +46.0, +39.0
S2, Cm, 30.60: +64.3; +61.2, +56.1, +48.4, +41.2
S3, Cm, 29.62: +64.5; +61.5, +56.4, +48.7, +41.5
S9, Cm, 30.82: +66.3; +62.8, +56.6, +47.4, +38.6
S4, Pmn21, 30.68: +64.6; +61.7, +56.7, +49.2, +42.2
S5, P21/m, 31.75: +65.1; +62.4, +57.5, +50.2, +43.4
S6, Cm, 29.60: +65.2; +62.7, +58.4, +52.2, +46.4
S7, Imm2, 29.55: +65.7; +63.0, +58.8, +52.5, +46.7
S8, Cmc21, 29.57: +66.1; +63.4, +58.9, +52.3, +46.1
S10, Pm, 30.71: +66.4; +63.7, +59.1, +52.3, +45.9
S12, Cmc21, 30.68: +67.9; +64.9, +59.6, +51.8, +44.4
S11, Cmc21, 30.30: +67.1; +64.2, +59.6, +52.7, +46.2
S16, P-62c, 32.16: +69.0; +65.7, +59.8, +51.2, +42.9
S13, Pm, 32.45: +68.3; +65.4, +59.9, +51.8, +44.2
S15, P1, 30.99: +68.5; +65.4, +59.9, +51.7, +43.9 (its lowest state is S14)
S31, Cm, 31.68: +72.0; +68.4, +62.0, +52.5, +43.4
S27, C2/m, 32.09: +71.4; +68.0, +62.6, +54.5, +46.8
S42, P-1, 31.30: +74.7; +70.6, +63.8, +53.5, +43.6
S139, P1, 32.26: +82.2; +77.3, +68.7, +55.8, +43.3 (soft modes, so its free energy is rough)
S117, C2, 31.22: +80.8; +76.4, +68.8, +57.5, +46.6
S310, C2/c, 32.28: +89.8; +84.3, +74.9, +60.6, +46.7 (soft modes, so its free energy is rough)

In this potential, at 100, 200 and 300 K Cs3ReS3F is unstable, and would split into Cs2Re3S6, Cs5Re3S7, CsF and CsS; at 450, 600, 750 and 900 K it is unstable, and would split into Cs4Re6S13, Cs5Re3S7, CsF and CsS. The products are the lowest mixture of the competing phases at each temperature, as ordered harmonic solids or ideal gases at 1 bar. There are no liquids, so a temperature at which a gas appears is rough. They form no solid solutions, which flatters a hot crystal. Nothing here says how fast it would split. Among the products at 0 K, Cs5Re3S7, Cs2Re3S6 and CsS came from a known structure with an element swapped.

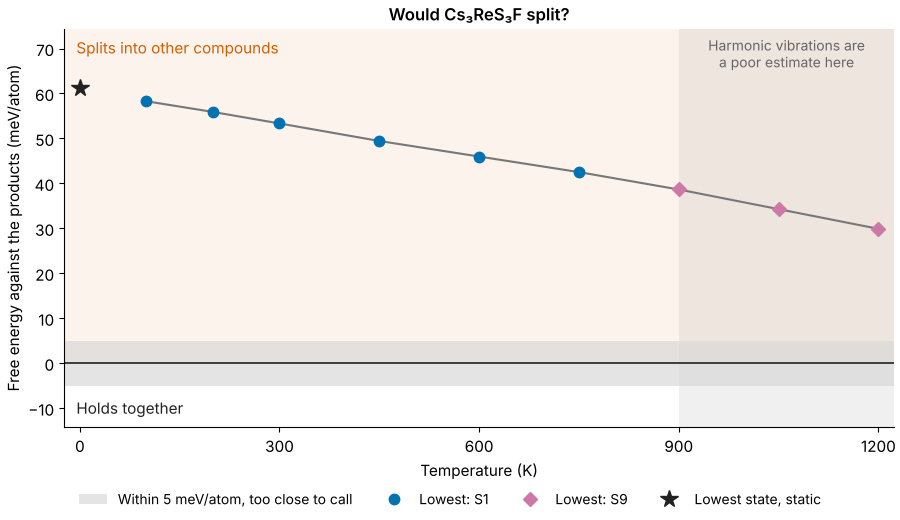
The free energy of the lowest polymorph against the lowest products at each temperature, in the learned potential with harmonic vibrations on both sides. It lies at +53.3 meV/atom at 300 K and +38.6 at 900 K. The products are Cs2Re3S6, Cs5Re3S7, CsF and CsS at 300 K, and Cs4Re6S13, Cs5Re3S7, CsF and CsS at 900 K. They form no solid solutions, and nothing is allowed to melt.
